# Surface energies, cleavage and equilibrium shape: Ce3Sc5Al8O24, polymorph F1

The nominal charges in Ce3Sc5Al8O24 are Ce +3, Sc +3, Al +3 and O -2.

## Set-up

The slabs are cut from polymorph F1, in its state S1, as DFT relaxed it. Miller indices refer to the conventional P1 cell with a = 6.730, b = 7.863 and c = 9.422 Å, α = 101.7°, β = 100.6° and γ = 92.0°.

A face's energy γ is what it costs to make a unit of its area, found from a slab with two faces: γ = (E_slab − N e_crystal)/2A, where the slab has N atoms and A is the area of one side. It sets which faces a crystal shows, where it cleaves, and how much small particles or thin films pay for their surface.

The many faces and cuts are ranked first in PET-OMat, an open machine-learned potential trained on PBE and PBE+U, with the D3 dispersion correction added. The faces tried are the lattice's densest planes and those whose planes of atoms lie furthest apart. Each is cut between every two planes of atoms, through a plane whose atoms can be shared between the two sides, and along the path that breaks the weakest bonds, which needn't be flat. Every slab has the crystal's own composition. The lowest cuts are relaxed with their middle held, first in their own symmetry and then after a random shake of 0.1 Å.

## The ranking in PET-OMat

| Face | Spacing of lattice planes (Å) | Widest empty space between planes of atoms (Å) | Faces of its kind, with their opposites |
| --- | --- | --- | --- |
| (001) | 9.05 | 0.62 | 2 |
| (010) | 7.68 | 0.56 | 2 |
| (100) | 6.60 | 1.36 | 2 |
| (0 1 −1) | 6.59 | 1.33 | 2 |
| (1 0 −1) | 5.91 | 0.41 | 2 |
| (011) | 5.32 | 0.45 | 2 |
| (1 −1 0) | 5.20 | 0.98 | 2 |
| (101) | 4.90 | 0.45 | 2 |
| (1 1 −1) | 4.85 | 1.01 | 2 |
| (110) | 4.83 | 0.36 | 2 |
| (210) | 2.95 | 0.93 | 2 |

For the cuts that were relaxed the program returned the following, with energies in J/m². Each relaxation has at most 90 steps, and a shake is kept only if it gains over 0.02 J/m² and 4%. A result is rejected if an atom moves over 3 Å, atoms come too close, the slab swells by 2.4 Å or its surface energy falls below −0.03 J/m², which may also drop a real reconstruction. Broken bonds are counted for one surface cell, whose area is given. A bond's cutoff is put in the widest gap among that pair's distances in the crystal, between 1.15 and 1.4 times the shortest, which gives 2.22 Å for Al–O, 3.03 Å for Ce–O and 2.67 Å for Sc–O.

| Face | Atoms | Area (Å²) | Like sides | Broken bonds | Largest move (Å) | As cut | Relaxed | Shaken |
| --- | --- | --- | --- | --- | --- | --- | --- | --- |
| (0 1 −1) | 80 | 72.6 | no | 9 Sc–O, 3 Ce–O | 0.50 | 1.882 | 1.314 | 1.314 |
| (100) | 80 | 72.5 | no | 9 Sc–O, 3 Ce–O | 0.42 | 1.893 | 1.315 | 1.315 |
| (0 1 −1) | 160 | 145.3 | no | 17 Sc–O, 1 Al–O, 6 Ce–O | 0.45 | 2.075 | 1.460 | 1.460 |
| (001) | 80 | 52.9 | no | 2 Al–O, 2 Ce–O, 4 Sc–O | 1.10 | 2.340 | 1.463 | 1.463 |
| (001) | 80 | 52.9 | no | 6 Ce–O, 2 Sc–O, 2 Al–O | 1.04 | 2.296 | 1.555 | 1.555 |
| (011) | 80 | 89.9 | no | 6 Ce–O, 4 Al–O, 5 Sc–O | 1.68 | 2.308 | 1.561 | 1.561 |
| (011) | 80 | 89.9 | no | 6 Ce–O, 4 Al–O, 5 Sc–O | 1.62 | 2.329 | 1.582 | 1.582 |
| (010) | 80 | 62.3 | no | 5 Sc–O, 2 Al–O, 4 Ce–O | 1.60 | 2.793 | 1.589 | 1.589 |
| (1 −1 0) | 80 | 92.0 | no | 4 Al–O, 5 Ce–O, 5 Sc–O | 0.43 | 2.056 | 1.617 | 1.617 |
| (100) | 80 | 72.5 | no | 4 Al–O, 6 Ce–O, 1 Sc–O | 0.51 | 2.076 | 1.621 | 1.621 |
| (001) | 80 | 52.9 | no | 2 Al–O, 3 Ce–O, 4 Sc–O | 1.17 | 2.299 | 1.638 | 1.638 |
| (0 1 −1) | 80 | 72.6 | no | 6 Ce–O, 4 Al–O, 1 Sc–O | 0.40 | 2.078 | 1.639 | 1.639 |
| (1 −1 0) | 80 | 92.0 | no | 4 Al–O, 5 Sc–O, 7 Ce–O | 0.49 | 2.094 | 1.646 | 1.646 |
| (0 1 −1) | 80 | 72.6 | no | 8 Sc–O, 1 Al–O, 3 Ce–O | 0.50 | 2.289 | 1.654 | 1.654 |
| (100) | 160 | 145.1 | no | 16 Sc–O, 6 Ce–O, 2 Al–O | 0.43 | 2.275 | 1.664 | 1.664 |
| (100) | 80 | 72.5 | no | 8 Sc–O, 3 Ce–O, 1 Al–O | 0.43 | 2.275 | 1.664 | 1.664 |
| (001) | 80 | 52.9 | no | 1 Ce–O, 2 Al–O, 5 Sc–O | 0.59 | 2.329 | 1.691 | 1.691 |
| (1 0 −1) | 80 | 81.0 | no | 4 Al–O, 3 Ce–O, 6 Sc–O | 1.36 | 2.353 | 1.730 | 1.730 |
| (1 −1 0) | 80 | 92.0 | no | 8 Sc–O, 6 Ce–O, 2 Al–O | 1.37 | 2.651 | 1.739 | 1.739 |
| (1 −1 0) | 80 | 92.0 | no | 4 Al–O, 7 Ce–O, 5 Sc–O | 0.70 | 2.304 | 1.744 | 1.744 |
| (1 −1 0) | 160 | 184.0 | no | 8 Al–O, 14 Ce–O, 10 Sc–O | 0.70 | 2.304 | 1.744 | 1.744 |
| (011) | 160 | 179.9 | no | 10 Ce–O, 8 Al–O, 12 Sc–O | 1.21 | 2.451 | 1.753 | 1.753 |
| (011) | 80 | 89.9 | no | 5 Ce–O, 4 Al–O, 6 Sc–O | 1.21 | 2.451 | 1.753 | 1.753 |
| (010) | 160 | 124.7 | no | 6 Ce–O, 8 Al–O, 4 Sc–O | 1.13 | 2.225 | 1.768 | 1.768 |
| (010) | 80 | 62.3 | no | 3 Ce–O, 4 Al–O, 2 Sc–O | 1.13 | 2.225 | 1.768 | 1.768 |
| (011) | 80 | 89.9 | no | 4 Al–O, 6 Ce–O, 5 Sc–O | 0.78 | 2.456 | 1.780 | 1.780 |
| (1 1 −1) | 80 | 98.6 | no | 8 Al–O | 0.62 | 2.451 | 1.809 | 1.809 |
| (1 −1 0) | 80 | 92.0 | no | 9 Ce–O, 2 Al–O, 7 Sc–O | 1.36 | 2.734 | 1.815 | 1.815 |
| (1 0 −1) | 80 | 81.0 | no | 4 Al–O, 3 Ce–O, 5 Sc–O | 0.45 | 2.305 | 1.822 | 1.822 |
| (1 1 −1) | 80 | 98.6 | no | 2 Sc–O, 7 Ce–O, 7 Al–O | 1.82 | 3.011 | 1.861 | 1.842 |
| (1 0 −1) | 80 | 81.0 | no | 4 Al–O, 6 Sc–O, 4 Ce–O | 0.43 | 2.382 | 1.862 | 1.862 |
| (210) | 160 | 162.2 | no | 9 Ce–O, 8 Al–O, 10 Sc–O | 1.63 | 2.686 | 1.864 | 1.864 |
| (1 0 −1) | 80 | 81.0 | no | 4 Al–O, 3 Ce–O, 5 Sc–O | 0.51 | 2.291 | 1.871 | 1.871 |
| (101) | 80 | 97.7 | no | 11 Sc–O, 9 Ce–O, 2 Al–O | 0.55 | 2.543 | 1.882 | 1.882 |
| (101) | 80 | 97.7 | no | 9 Sc–O, 4 Al–O, 5 Ce–O | 1.46 | 2.745 | 1.890 | 1.890 |
| (210) | 160 | 162.2 | no | 9 Ce–O, 8 Al–O, 10 Sc–O | 1.29 | 2.725 | 1.904 | 1.904 |
| (101) | 80 | 97.7 | no | 6 Sc–O, 7 Ce–O, 4 Al–O | 1.47 | 2.662 | 1.904 | 1.904 |
| (101) | 80 | 97.7 | no | 8 Ce–O, 2 Al–O, 9 Sc–O | 1.84 | 2.954 | 1.936 | 1.936 |
| (110) | 80 | 99.2 | no | 5 Ce–O, 6 Al–O, 5 Sc–O | 1.12 | 2.599 | 1.949 | 1.949 |
| (110) | 80 | 99.2 | no | 4 Ce–O, 5 Sc–O, 6 Al–O | 1.44 | 2.622 | 1.950 | 1.950 |
| (1 1 −1) | 80 | 98.6 | no | 10 Al–O | 0.94 | 2.816 | 1.996 | 1.996 |
| (110) | 80 | 99.2 | no | 3 Sc–O, 3 Ce–O, 8 Al–O | 0.72 | 2.477 | 2.013 | 2.013 |
| (101) | 80 | 97.7 | no | 5 Sc–O, 7 Al–O, 5 Ce–O | 1.70 | 2.716 | 2.024 | 2.021 |
| (1 1 −1) | 80 | 98.6 | no | 10 Al–O | 0.95 | 2.856 | 2.034 | 2.034 |
| (110) | 80 | 99.2 | no | 8 Al–O, 2 Sc–O, 3 Ce–O | 0.51 | 2.559 | 2.043 | 2.043 |
| (101) | 80 | 97.7 | no | 6 Sc–O, 6 Al–O, 6 Ce–O | 1.54 | 2.689 | 2.076 | 2.076 |
| (1 0 −1) | 80 | 81.0 | no | 9 Sc–O, 2 Al–O, 5 Ce–O | 1.28 | 3.243 | 2.110 | 2.110 |
| (010) | 80 | 62.3 | no | 6 Sc–O, 6 Ce–O, 2 Al–O | 0.94 | 3.192 | 2.185 | 2.185 |
| (011) | 80 | 89.9 | no | 10 Ce–O, 4 Al–O, 6 Sc–O | 0.94 | 2.991 | 2.188 | 2.188 |
| (210) | 160 | 162.2 | no | 23 Sc–O, 11 Ce–O, 2 Al–O | 2.56 | 3.456 | 2.305 | rejected |
| (110) | 80 | 99.2 | no | 14 Sc–O, 8 Ce–O, 2 Al–O | 1.84 | 3.950 | 2.355 | 2.355 |
| (110) | 80 | 99.2 | no | 2 Al–O, 10 Ce–O, 12 Sc–O | 2.27 | 4.060 | 2.463 | 2.445 |
| (210) | 160 | 162.2 | no | 2 Al–O, 22 Sc–O, 13 Ce–O | 1.63 | 3.765 | 2.661 (cut to 15 steps, as more were rejected) | rejected |
| (1 0 −1) | 80 | 81.0 | no | 10 Sc–O, 2 Al–O, 8 Ce–O | 2.48 | 3.721 | 2.701 (cut to 40 steps, as more were rejected) | rejected |
| (1 1 −1) | 80 | 98.6 | no | 18 Sc–O, 6 Ce–O | 1.47 | 4.576 | 4.127 (cut to 40 steps, as more were rejected) | rejected |
| (1 1 −1) | 80 | 98.6 | no | 15 Sc–O, 12 Ce–O | 2.17 | 5.235 | 4.628 | 4.413 |

A face's best cut is its lowest, though a tie within 5% goes to one with like sides, and then to the one with fewest atoms. The whole ranking took 18 minutes on a machine with 60 CPU cores.

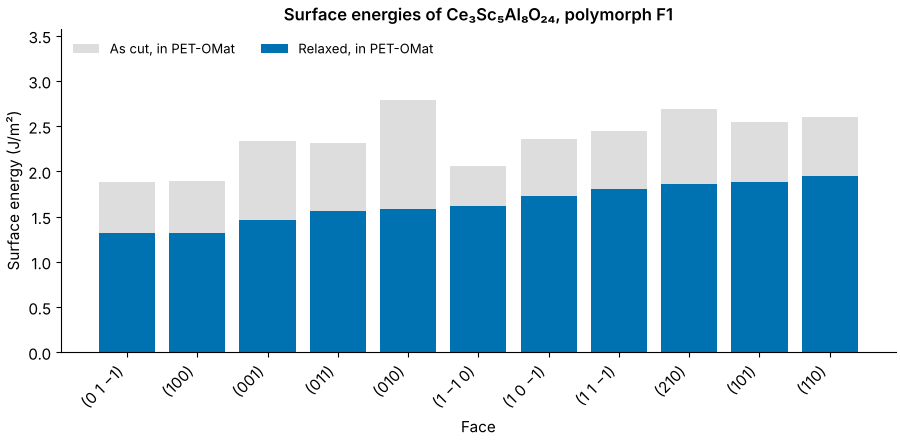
The energy of each face's best cut, before and after relaxing in PET-OMat.

## The equilibrium shape

By Wulff's construction, the shape of least surface energy for its volume has each face at a distance from the centre in proportion to its γ. A face whose plane lies outside the others' doesn't appear. Where a slab's sides differ, both get their mean energy.

| Face | γ (J/m²) | Share of the area |
| --- | --- | --- |
| (0 1 −1) | 1.314 | 23% |
| (100) | 1.315 | 26% |
| (001) | 1.463 | 16% |
| (011) | 1.561 | 12% |
| (010) | 1.589 | 8% |
| (1 −1 0) | 1.617 | 7% |
| (1 0 −1) | 1.730 | 6% |
| (1 1 −1) | 1.809 | 2% |
| (210) | 1.864 | none |
| (101) | 1.882 | none |
| (110) | 1.949 | under 1% |

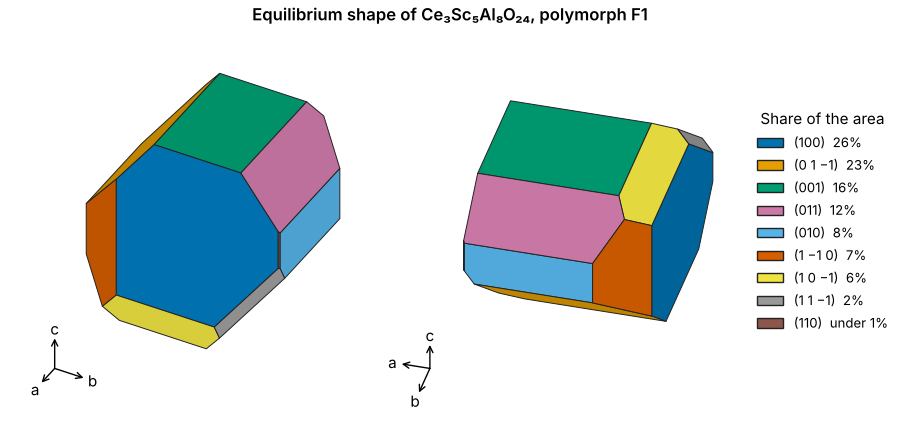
The equilibrium shape by Wulff's construction from PET-OMat's surface energies, seen from two directions. Faces that symmetry makes equal share a colour with their opposites, and the arrows are the cell's edges.

The mean over the area is Σ share × γ = 1.446 J/m², and the faces' spread about it is 10% of that. With the distances in units of γ, the shape has an area of 37.17 and a volume of 17.92, so its shape factor A/V^(2/3) is 5.43, against (36π)^(1/3) = 4.84 for a sphere. The crystal has 11.96 Å³ an atom, so a particle whose volume is that of a cube of side L has a surface energy per atom of 90.27 meV/Å² × 5.43 × 11.96 Å³/L, which is 117 meV for 5 nm, 29 meV for 20 nm and 6 meV for 100 nm.

## The slabs' thickness

Low cuts are relaxed again in PET-OMat, and then with more repeats and a deeper skin of free atoms. They aren't shaken, so they can lie above the ranking's values. It returned:

| Face | Atoms | Thickness (Å) | Energy (eV) | Crystal's energy per atom (eV) | γ (J/m²) |
| --- | --- | --- | --- | --- | --- |
| (0 1 −1) | 80 | 13.06 | −659.8500 | −8.397112 | 1.3144 |
| (0 1 −1) | 120 | 19.65 | −995.9756 | −8.397112 | 1.2878 |

## Result

No slab was finished in DFT. In PET-OMat the lowest face is (0 1 −1) at 1.31 J/m². Its cut breaks 9 Sc–O bonds and 3 Ce–O bonds in each surface cell. Making two such faces takes 2γ = 2.63 J/m², or 164 meV/Å². In PET-OMat the 11 faces run from 1.31 to 1.95 J/m².

By PET-OMat's energies the equilibrium crystal has the most area on (100) (26% of its area), (0 1 −1) (23%) and (001) (16%), with a mean of 1.45 J/m².

## Limits

The faces are clean, in vacuum and at 0 K, and have the crystal's own composition. A rearrangement that one shake missed, a reconstruction in a larger cell, another termination or adsorbed molecules could lower them. (0 1 −1) has no DFT value, since its run didn't finish. PET-OMat's values have no error bar, and it has no explicit spins, though this crystal is a magnet.
